# Thermal expansion and heat capacity: TiSi3PbSe9, polymorph F2

The nominal charges in TiSi3PbSe9 are Ti +4, Si +4, Pb +2 and Se -2.

The phonons here are calculated in the learned interatomic potential that was used for the structure search.

A harmonic crystal doesn't expand. A real one does because its frequencies change with strain, so that straining it can lower the phonons' free energy at the cost of some elastic energy. Two routes are taken. The first expands to first order about the static structure, which gives every direction. The second finds the least of the free energy over several volumes, which also gives the bulk modulus against temperature, but it keeps the static shape of the cell at each volume. Neither includes the change of frequency that the phonons' own amplitudes bring.

Polymorph F2's values are those of ordering F2-1 (P-1, 56 atoms) alone. It stands for 100% of the weight at 300 K, which is its own and that of any other orderings that weren't calculated and are assigned to it. It is periodic, so disorder among the sites isn't included.

## Polymorph F2

The ordering (P-1, 56 atoms) was taken from DFT and relaxed again in the learned potential, since phonons need a structure at rest in the forces that are used. Its volume went from 26.592 to 25.876 Å³ per atom, a change of −2.7%, and the furthest that an atom moved within the cell was 0.136 Å. The conventional cell is then a = 6.079, b = 14.479 and c = 16.543 Å, with α = 84.8°, β = 88.4° and γ = 88.5°.

The force constants come from moving each of the 56 atoms of the primitive cell by ±0.02 Å along three axes, in a supercell of 1568 atoms whose shortest repeat is 36.7 Å. On a mesh of 12×6×4 wave vectors, which avoids Γ, the frequencies reach 15.30 THz and average 5.76 THz. The lowest is 0.11 THz, so none is imaginary.

The mesh's modes are spread as follows, per atom of the crystal. Each mode is divided among the elements by their shares of its kinetic energy.

| Frequency (THz) | All | Si | Ti | Se | Pb |
| --- | --- | --- | --- | --- | --- |
| 0.00 to 0.51 | 0.0160 | 0.0012 | 0.0006 | 0.0104 | 0.0038 |
| 0.51 to 1.02 | 0.1135 | 0.0046 | 0.0027 | 0.0549 | 0.0512 |
| 1.02 to 1.53 | 0.1782 | 0.0081 | 0.0039 | 0.0889 | 0.0774 |
| 1.53 to 2.04 | 0.2437 | 0.0127 | 0.0076 | 0.1890 | 0.0344 |
| 2.04 to 2.55 | 0.2163 | 0.0138 | 0.0097 | 0.1811 | 0.0116 |
| 2.55 to 3.06 | 0.1974 | 0.0139 | 0.0089 | 0.1678 | 0.0069 |
| 3.06 to 3.57 | 0.2259 | 0.0155 | 0.0124 | 0.1912 | 0.0069 |
| 3.57 to 4.08 | 0.2005 | 0.0146 | 0.0079 | 0.1729 | 0.0051 |
| 4.08 to 4.59 | 0.2123 | 0.0126 | 0.0048 | 0.1894 | 0.0054 |
| 4.59 to 5.10 | 0.1608 | 0.0099 | 0.0034 | 0.1427 | 0.0048 |
| 5.10 to 5.61 | 0.1282 | 0.0069 | 0.0040 | 0.1118 | 0.0055 |
| 5.61 to 6.12 | 0.0501 | 0.0002 | 0.0087 | 0.0411 | 0.0001 |
| 6.12 to 6.63 | 0.1212 | 0.0009 | 0.0255 | 0.0944 | 0.0003 |
| 6.63 to 7.14 | 0.1493 | 0.0011 | 0.0324 | 0.1154 | 0.0003 |
| 7.14 to 7.65 | 0.0698 | 0.0008 | 0.0222 | 0.0467 | 0.0002 |
| 7.65 to 8.16 | 0.0025 | 0.0000 | 0.0018 | 0.0007 | 0.0000 |
| 9.18 to 9.69 | 0.0536 | 0.0010 | 0.0403 | 0.0122 | 0.0000 |
| 9.69 to 10.20 | 0.0179 | 0.0004 | 0.0136 | 0.0038 | 0.0000 |
| 10.71 to 11.22 | 0.0497 | 0.0384 | 0.0001 | 0.0113 | 0.0000 |
| 11.22 to 11.73 | 0.0868 | 0.0680 | 0.0003 | 0.0185 | 0.0000 |
| 11.73 to 12.24 | 0.0795 | 0.0630 | 0.0010 | 0.0154 | 0.0000 |
| 12.24 to 12.75 | 0.1156 | 0.0936 | 0.0012 | 0.0207 | 0.0001 |
| 12.75 to 13.26 | 0.0858 | 0.0711 | 0.0008 | 0.0139 | 0.0000 |
| 13.26 to 13.77 | 0.0826 | 0.0698 | 0.0004 | 0.0124 | 0.0000 |
| 14.28 to 14.79 | 0.0804 | 0.0671 | 0.0000 | 0.0132 | 0.0000 |
| 14.79 to 15.30 | 0.0625 | 0.0536 | 0.0000 | 0.0088 | 0.0000 |

### Heat capacity and entropy

With x = hν/kT, a mode adds k·x²eˣ/(eˣ − 1)² to the heat capacity, k[x/(eˣ − 1) − ln(1 − e⁻ˣ)] to the entropy, and hν/2 + kT ln(1 − e⁻ˣ) to the free energy. These are averaged over the mesh, and given per atom. The mean square frequency is 50.70 THz², which corresponds to a Debye temperature of (h/k)·√(5⟨ν²⟩/3) = 441 K.

| T (K) | Free energy (meV) | Energy (meV) | Entropy (k) | Cv (k) | Cv (J/(g K)) |
| --- | --- | --- | --- | --- | --- |
| 0 | 35.72 | 35.72 | 0.0000 | 0.0000 | 0.0000 |
| 30 | 35.46 | 36.25 | 0.3074 | 0.5612 | 0.0622 |
| 40 | 35.11 | 36.85 | 0.5047 | 0.8195 | 0.0908 |
| 50 | 34.59 | 37.66 | 0.7131 | 1.0511 | 0.1165 |
| 75 | 32.49 | 40.44 | 1.2298 | 1.4995 | 0.1662 |
| 100 | 29.32 | 44.02 | 1.7066 | 1.8129 | 0.2010 |
| 125 | 25.17 | 48.19 | 2.1373 | 2.0460 | 0.2268 |
| 150 | 20.14 | 52.80 | 2.5269 | 2.2250 | 0.2466 |
| 200 | 7.75 | 62.96 | 3.2037 | 2.4723 | 0.2741 |
| 250 | −7.32 | 73.97 | 3.7731 | 2.6251 | 0.2910 |
| 300 | −24.65 | 85.51 | 4.2610 | 2.7230 | 0.3019 |
| 350 | −43.94 | 97.39 | 4.6860 | 2.7883 | 0.3091 |
| 400 | −64.96 | 109.51 | 5.0615 | 2.8336 | 0.3141 |
| 450 | −87.50 | 121.79 | 5.3972 | 2.8660 | 0.3177 |
| 500 | −111.42 | 134.19 | 5.7005 | 2.8900 | 0.3204 |
| 600 | −162.89 | 159.25 | 6.2305 | 2.9222 | 0.3239 |
| 700 | −218.58 | 184.52 | 6.6826 | 2.9422 | 0.3262 |
| 800 | −277.90 | 209.94 | 7.0764 | 2.9555 | 0.3276 |
| 900 | −340.41 | 235.45 | 7.4250 | 2.9646 | 0.3286 |
| 1000 | −405.76 | 261.02 | 7.7377 | 2.9712 | 0.3294 |

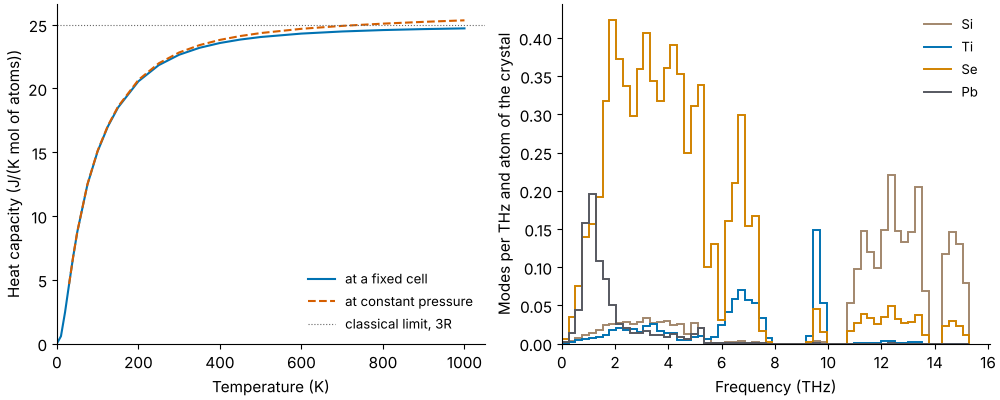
The lattice's heat capacity in F2 (left), and the density of the phonons from which it comes, divided among the elements by their shares of each mode's kinetic energy (right).

### Stiffness

The cell was strained by ±0.6% in each of the six Voigt directions, with shears as engineering strains, and its atoms were relaxed each time. x, y and z are the Cartesian axes in which the conventional cell's unit vectors are a = (1.000, −0.005, −0.002), b = (0.031, 0.999, −0.006), c = (0.031, 0.096, 0.995). Stresses are in GPa, and positive in tension.

| Strain | xx | yy | zz | yz | xz | xy | Energy (meV/atom) | Largest shift (Å) |
| --- | --- | --- | --- | --- | --- | --- | --- | --- |
| +xx | 0.409 | 0.038 | 0.075 | −0.026 | −0.010 | 0.005 | 0.202 | 0.026 |
| −xx | −0.424 | −0.041 | −0.081 | 0.026 | 0.008 | −0.006 | 0.204 | 0.024 |
| +yy | 0.038 | 0.143 | 0.088 | −0.004 | −0.012 | −0.002 | 0.073 | 0.024 |
| −yy | −0.041 | −0.155 | −0.092 | 0.001 | 0.012 | 0.003 | 0.077 | 0.024 |
| +zz | 0.076 | 0.087 | 0.211 | 0.010 | −0.039 | 0.000 | 0.107 | 0.034 |
| −zz | −0.080 | −0.094 | −0.231 | −0.013 | 0.042 | 0.002 | 0.110 | 0.032 |
| +yz | −0.026 | −0.004 | 0.010 | 0.056 | −0.001 | −0.008 | 0.029 | 0.035 |
| −yz | 0.025 | 0.000 | −0.013 | −0.054 | 0.000 | 0.009 | 0.027 | 0.038 |
| +xz | −0.011 | −0.013 | −0.043 | −0.001 | 0.104 | −0.003 | 0.053 | 0.021 |
| −xz | 0.007 | 0.011 | 0.039 | 0.002 | −0.103 | 0.002 | 0.052 | 0.021 |
| +xy | 0.006 | −0.003 | 0.000 | −0.008 | −0.003 | 0.009 | 0.007 | 0.029 |
| −xy | −0.005 | 0.003 | 0.001 | 0.007 | 0.003 | −0.010 | 0.007 | 0.029 |

Each column of the stiffness is the difference between two such stresses over 0.012. So C₁₁ = (0.409 − (−0.424))/0.012 = 69.5 GPa. Making the matrix symmetric and giving it the relaxed structure's symmetry changes no entry by more than 0.1 GPa.

| C (GPa) | xx | yy | zz | yz | xz | xy |
| --- | --- | --- | --- | --- | --- | --- |
| xx | 69.5 | 6.6 | 13.0 | −4.3 | −1.5 | 0.9 |
| yy | 6.6 | 24.8 | 15.1 | −0.4 | −2.0 | −0.5 |
| zz | 13.0 | 15.1 | 36.9 | 1.9 | −6.8 | −0.1 |
| yz | −4.3 | −0.4 | 1.9 | 9.1 | −0.1 | −1.3 |
| xz | −1.5 | −2.0 | −6.8 | −0.1 | 17.3 | −0.4 |
| xy | 0.9 | −0.5 | −0.1 | −1.3 | −0.4 | 1.6 |

Its least eigenvalue is 1.3 GPa, so it resists every strain. Its inverse is the compliance S, and one over the sum of S's upper left nine entries is the static bulk modulus under even pressure, 18.8 GPa.

### Grüneisen parameters

The force constants were calculated again in each of the twelve strained cells. A mode with eigenvector e and angular frequency ω then has γᵢ = −⟨e|∂D/∂εᵢ|e⟩/(2ω²) = −∂ln ω/∂εᵢ, where D is the dynamical matrix, and its volume parameter is the mean of γ along x, y and z. The optical modes at Γ are these. Modes within 0.005 THz share their mean. No separate long-range electric term is added to the phonons, so the splitting of longitudinal from transverse optical modes is missing at Γ and rough near it.

| Mode | THz | Mostly | γ xx | γ yy | γ zz | γ volume |
| --- | --- | --- | --- | --- | --- | --- |
| 4 | 0.37 | Se 64% | 4.37 | 9.63 | −3.56 | 3.48 |
| 5 | 0.69 | Se 53% | 0.58 | 4.43 | 2.80 | 2.60 |
| 6 | 0.72 | Se 68% | 3.05 | 0.39 | 0.62 | 1.35 |
| 7 | 0.78 | Pb 49% | 2.15 | 0.81 | 1.62 | 1.52 |
| 8 | 0.86 | Se 75% | 4.50 | 2.15 | 3.50 | 3.38 |
| 9 | 0.94 | Se 81% | 3.21 | 1.63 | 3.83 | 2.89 |
| 10 | 0.95 | Pb 56% | 1.59 | 1.96 | 1.09 | 1.55 |
| 11 | 1.00 | Se 54% | 1.74 | 4.90 | 1.59 | 2.74 |
| 12 | 1.06 | Pb 55% | 2.18 | 1.25 | 1.00 | 1.48 |
| 13 | 1.07 | Pb 52% | 2.18 | 1.25 | 1.00 | 1.48 |
| 14 | 1.12 | Pb 72% | 1.16 | 1.52 | 1.66 | 1.45 |
| 15 | 1.19 | Pb 50% | 2.45 | 2.91 | 1.52 | 2.29 |
| 16 | 1.22 | Pb 60% | 2.57 | 1.11 | 1.44 | 1.71 |
| 17 | 1.24 | Se 46% | 1.62 | 0.87 | 2.00 | 1.50 |
| 18 | 1.31 | Se 50% | 1.13 | 2.70 | 2.22 | 2.02 |
| 19 | 1.52 | Se 82% | 0.90 | 1.56 | 1.97 | 1.48 |
| 20 | 1.56 | Se 84% | 0.90 | 1.74 | 2.86 | 1.83 |
| 21 | 1.68 | Se 77% | 0.53 | 1.59 | 2.12 | 1.41 |
| 22 | 1.72 | Se 61% | 0.98 | 1.14 | 1.39 | 1.17 |
| 23 | 1.72 | Se 66% | 0.98 | 1.14 | 1.39 | 1.17 |
| 24 | 1.75 | Se 66% | 1.20 | 0.70 | 1.12 | 1.01 |
| 25 | 1.78 | Se 65% | 0.87 | 1.07 | 0.99 | 0.98 |
| 26 | 1.83 | Se 82% | 1.59 | 1.12 | 1.97 | 1.56 |
| 27 | 1.84 | Se 73% | 1.18 | 1.23 | 1.15 | 1.19 |
| 28 | 1.87 | Se 80% | 1.66 | 0.64 | 1.48 | 1.26 |
| 29 | 1.88 | Se 82% | 1.49 | 0.71 | 0.60 | 0.93 |
| 30 | 1.92 | Se 92% | 1.25 | 1.14 | 1.69 | 1.36 |
| 31 | 1.93 | Se 85% | 1.54 | 1.65 | 0.83 | 1.34 |
| 32 | 1.95 | Se 78% | 1.28 | 1.56 | 2.15 | 1.67 |
| 33 | 1.97 | Se 82% | 1.39 | 1.15 | 1.87 | 1.47 |
| 34 | 2.05 | Se 81% | 1.63 | 0.80 | 1.86 | 1.43 |
| 35 | 2.12 | Se 71% | 1.25 | 0.62 | 1.38 | 1.09 |
| 36 | 2.15 | Se 77% | 1.55 | 2.24 | 1.53 | 1.77 |
| 37 | 2.23 | Se 87% | 1.31 | 0.95 | 1.16 | 1.14 |
| 38 | 2.26 | Se 89% | 1.64 | 0.99 | 1.34 | 1.32 |
| 39 | 2.30 | Se 81% | 1.21 | 0.96 | 1.06 | 1.08 |
| 40 | 2.33 | Se 77% | 1.33 | 0.92 | 1.12 | 1.12 |
| 41 | 2.41 | Se 88% | 0.24 | 0.80 | 0.63 | 0.56 |
| 42 | 2.43 | Se 87% | 0.65 | 0.57 | 0.65 | 0.62 |
| 43 | 2.48 | Se 77% | 1.54 | 0.16 | 0.71 | 0.80 |
| 44 | 2.52 | Se 78% | 1.22 | 0.51 | 0.51 | 0.74 |
| 45 | 2.56 | Se 92% | 1.35 | 0.37 | 1.12 | 0.95 |
| 46 | 2.59 | Se 91% | 1.14 | 0.53 | 0.80 | 0.82 |
| 47 | 2.64 | Se 86% | 0.87 | 0.64 | 0.84 | 0.78 |
| 48 | 2.69 | Se 86% | 0.71 | 0.97 | 1.28 | 0.99 |
| 49 | 2.87 | Se 84% | 0.73 | 0.29 | 0.79 | 0.60 |
| 50 | 2.88 | Se 87% | 0.52 | 0.28 | 0.67 | 0.49 |
| 51 | 2.90 | Se 87% | 0.40 | 0.37 | 1.19 | 0.65 |
| 52 | 2.92 | Se 90% | 0.99 | 0.46 | 1.11 | 0.85 |
| 53 | 3.00 | Se 86% | 0.79 | 0.27 | 0.72 | 0.59 |
| 54 | 3.01 | Se 85% | 0.79 | 0.27 | 0.72 | 0.59 |
| 55 | 3.05 | Se 84% | 0.45 | 0.46 | 1.08 | 0.66 |
| 56 | 3.06 | Se 85% | 0.21 | 0.48 | 0.60 | 0.43 |
| 57 | 3.20 | Se 83% | 0.42 | 0.24 | 0.67 | 0.44 |
| 58 | 3.27 | Se 82% | 0.65 | 0.27 | 0.75 | 0.56 |
| 59 | 3.30 | Se 79% | 0.60 | 0.16 | 0.57 | 0.44 |
| 60 | 3.32 | Se 78% | 0.82 | 0.24 | 0.41 | 0.49 |
| 61 | 3.34 | Se 83% | 0.67 | 0.14 | 0.91 | 0.57 |
| 62 | 3.36 | Se 87% | 0.66 | 0.52 | 1.09 | 0.76 |
| 63 | 3.38 | Se 87% | 0.63 | 0.43 | 1.00 | 0.68 |
| 64 | 3.41 | Se 82% | 0.40 | 0.20 | 0.70 | 0.44 |
| 65 | 3.44 | Se 79% | 0.57 | 0.11 | 0.39 | 0.36 |
| 66 | 3.50 | Se 78% | 0.58 | 0.07 | 0.68 | 0.44 |
| 67 | 3.53 | Se 83% | 0.47 | 0.73 | 0.58 | 0.59 |
| 68 | 3.60 | Se 88% | 1.14 | 0.59 | 0.48 | 0.74 |
| 69 | 3.66 | Se 83% | 0.56 | 0.10 | 0.22 | 0.29 |
| 70 | 3.69 | Se 85% | 0.38 | 0.37 | 0.57 | 0.44 |
| 71 | 3.79 | Se 94% | 0.99 | 0.38 | 0.80 | 0.72 |
| 72 | 3.82 | Se 94% | 1.04 | 0.11 | 0.44 | 0.53 |
| 73 | 3.91 | Se 90% | 0.41 | 0.25 | 0.43 | 0.37 |
| 74 | 3.92 | Se 88% | 0.36 | 0.26 | 0.28 | 0.30 |
| 75 | 3.98 | Se 89% | 0.10 | 0.29 | 0.42 | 0.27 |
| 76 | 4.00 | Se 90% | 0.11 | 0.41 | 0.44 | 0.32 |
| 77 | 4.07 | Se 88% | 0.69 | 0.27 | 0.31 | 0.42 |
| 78 | 4.08 | Se 90% | 0.47 | 0.38 | 0.30 | 0.39 |
| 79 | 4.14 | Se 87% | 0.12 | 0.21 | 0.38 | 0.24 |
| 80 | 4.14 | Se 89% | 0.12 | 0.21 | 0.38 | 0.24 |
| 81 | 4.20 | Se 86% | 0.21 | 0.16 | 0.16 | 0.17 |
| 82 | 4.21 | Se 86% | 0.11 | 0.30 | 0.10 | 0.17 |
| 83 | 4.31 | Se 85% | 0.33 | 0.00 | 0.13 | 0.15 |
| 84 | 4.32 | Se 84% | 0.32 | 0.08 | 0.22 | 0.20 |
| 85 | 4.33 | Se 84% | 0.56 | 0.02 | 0.10 | 0.23 |
| 86 | 4.37 | Se 85% | 0.35 | 0.12 | 0.24 | 0.24 |
| 87 | 4.45 | Se 88% | 0.13 | 0.17 | 0.28 | 0.20 |
| 88 | 4.48 | Se 89% | 0.18 | 0.15 | 0.35 | 0.23 |
| 89 | 4.62 | Se 95% | 0.68 | 0.29 | 0.48 | 0.48 |
| 90 | 4.63 | Se 95% | 0.68 | 0.29 | 0.48 | 0.48 |
| 91 | 4.64 | Se 93% | 0.14 | 0.23 | 0.14 | 0.17 |
| 92 | 4.65 | Se 93% | 0.11 | 0.28 | 0.16 | 0.18 |
| 93 | 4.87 | Se 88% | 0.16 | −0.02 | 0.19 | 0.11 |
| 94 | 4.87 | Se 89% | 0.13 | 0.06 | 0.14 | 0.11 |
| 95 | 4.91 | Se 85% | 0.00 | −0.04 | −0.03 | −0.02 |
| 96 | 4.93 | Se 85% | 0.01 | −0.01 | −0.11 | −0.04 |
| 97 | 5.05 | Se 87% | 0.14 | −0.03 | 0.10 | 0.07 |
| 98 | 5.07 | Se 87% | 0.25 | −0.01 | 0.09 | 0.11 |
| 99 | 5.12 | Se 86% | 0.07 | 0.09 | −0.07 | 0.03 |
| 100 | 5.15 | Se 86% | −0.04 | 0.07 | −0.12 | −0.03 |
| 101 | 5.25 | Se 86% | 0.60 | 0.05 | 0.00 | 0.22 |
| 102 | 5.26 | Se 85% | 0.71 | 0.12 | −0.03 | 0.27 |
| 103 | 5.34 | Se 83% | 0.65 | 0.19 | 0.14 | 0.33 |
| 104 | 5.35 | Se 82% | 0.51 | 0.31 | 0.21 | 0.34 |
| 105 | 5.40 | Se 87% | 0.22 | 0.01 | 0.09 | 0.11 |
| 106 | 5.43 | Se 87% | 0.27 | 0.07 | 0.14 | 0.16 |
| 107 | 5.75 | Se 94% | 0.76 | 0.24 | 0.19 | 0.39 |
| 108 | 5.80 | Se 92% | 0.71 | 0.36 | 0.31 | 0.46 |
| 109 | 6.08 | Se 67% | −0.30 | 0.06 | 0.49 | 0.08 |
| 110 | 6.12 | Se 64% | −0.43 | 0.00 | 0.45 | 0.01 |
| 111 | 6.22 | Se 93% | 0.41 | 0.11 | 0.41 | 0.31 |
| 112 | 6.24 | Se 89% | 0.44 | 0.18 | 0.44 | 0.36 |
| 113 | 6.29 | Se 78% | 0.35 | 0.27 | 0.44 | 0.35 |
| 114 | 6.31 | Se 72% | 0.40 | 0.28 | 0.51 | 0.40 |
| 115 | 6.62 | Se 62% | 0.78 | 0.10 | 0.21 | 0.36 |
| 116 | 6.64 | Se 83% | 0.59 | 0.11 | 0.26 | 0.32 |
| 117 | 6.69 | Se 87% | 0.51 | 0.05 | 0.22 | 0.26 |
| 118 | 6.72 | Se 93% | 0.43 | 0.20 | 0.25 | 0.30 |
| 119 | 6.76 | Se 82% | 0.27 | 0.12 | 0.30 | 0.23 |
| 120 | 6.78 | Se 75% | 0.34 | 0.23 | 0.31 | 0.30 |
| 121 | 6.92 | Se 63% | 0.25 | 0.10 | 0.40 | 0.25 |
| 122 | 6.92 | Se 90% | 0.25 | 0.10 | 0.40 | 0.25 |
| 123 | 6.93 | Se 95% | 0.25 | 0.17 | 0.18 | 0.20 |
| 124 | 6.96 | Se 50% | 0.31 | −0.01 | 0.63 | 0.31 |
| 125 | 7.30 | Se 99% | 0.24 | 0.10 | 0.13 | 0.16 |
| 126 | 7.31 | Se 99% | 0.22 | 0.08 | 0.11 | 0.14 |
| 127 | 7.50 | Ti 70% | −0.04 | 0.07 | 0.38 | 0.13 |
| 128 | 7.57 | Ti 71% | −0.24 | 0.15 | 0.30 | 0.07 |
| 129 | 9.44 | Ti 82% | 0.73 | 0.09 | −0.13 | 0.23 |
| 130 | 9.44 | Ti 81% | 0.73 | 0.09 | −0.13 | 0.23 |
| 131 | 9.66 | Ti 70% | 0.93 | 0.08 | −0.10 | 0.30 |
| 132 | 9.72 | Ti 71% | 1.07 | 0.13 | −0.10 | 0.37 |
| 133 | 10.84 | Si 75% | 0.28 | 0.07 | 0.17 | 0.17 |
| 134 | 10.85 | Si 75% | 0.26 | 0.08 | 0.18 | 0.17 |
| 135 | 11.00 | Si 75% | 0.43 | 0.00 | 0.11 | 0.18 |
| 136 | 11.03 | Si 75% | 0.45 | 0.01 | 0.11 | 0.19 |
| 137 | 11.32 | Si 82% | 0.28 | 0.13 | 0.26 | 0.22 |
| 138 | 11.33 | Si 82% | 0.29 | 0.14 | 0.25 | 0.22 |
| 139 | 11.71 | Si 78% | 0.53 | −0.01 | 0.21 | 0.24 |
| 140 | 11.75 | Si 78% | 0.53 | −0.03 | 0.21 | 0.24 |
| 141 | 12.00 | Si 79% | 0.56 | −0.03 | 0.24 | 0.26 |
| 142 | 12.12 | Si 80% | 0.58 | 0.00 | 0.17 | 0.25 |
| 143 | 12.17 | Si 79% | 0.45 | 0.15 | 0.32 | 0.31 |
| 144 | 12.17 | Si 80% | 0.45 | 0.15 | 0.32 | 0.31 |
| 145 | 12.21 | Si 79% | 0.49 | 0.16 | 0.32 | 0.32 |
| 146 | 12.28 | Si 79% | 0.50 | 0.12 | 0.28 | 0.30 |
| 147 | 12.42 | Si 83% | 0.33 | 0.14 | 0.24 | 0.24 |
| 148 | 12.42 | Si 81% | 0.33 | 0.14 | 0.24 | 0.24 |
| 149 | 12.51 | Si 83% | 0.46 | 0.08 | 0.17 | 0.24 |
| 150 | 12.52 | Si 83% | 0.48 | 0.02 | 0.18 | 0.23 |
| 151 | 12.60 | Si 82% | 0.46 | 0.06 | 0.11 | 0.21 |
| 152 | 12.61 | Si 83% | 0.34 | 0.12 | 0.19 | 0.22 |
| 153 | 12.87 | Si 81% | 0.37 | 0.04 | 0.14 | 0.18 |
| 154 | 12.95 | Si 81% | 0.39 | 0.10 | 0.15 | 0.21 |
| 155 | 13.16 | Si 84% | 0.30 | 0.06 | 0.13 | 0.16 |
| 156 | 13.16 | Si 84% | 0.30 | 0.06 | 0.13 | 0.16 |
| 157 | 13.32 | Si 85% | 0.24 | 0.07 | 0.16 | 0.16 |
| 158 | 13.35 | Si 84% | 0.29 | 0.12 | 0.14 | 0.18 |
| 159 | 13.37 | Si 83% | 0.35 | 0.00 | 0.12 | 0.16 |
| 160 | 13.42 | Si 85% | 0.25 | 0.11 | 0.12 | 0.16 |
| 161 | 14.51 | Si 83% | 0.20 | 0.16 | 0.29 | 0.22 |
| 162 | 14.57 | Si 84% | 0.22 | 0.15 | 0.27 | 0.21 |
| 163 | 14.65 | Si 86% | 0.42 | 0.13 | 0.17 | 0.24 |
| 164 | 14.66 | Si 86% | 0.35 | 0.06 | 0.10 | 0.17 |
| 165 | 14.71 | Si 84% | 0.39 | 0.15 | 0.25 | 0.26 |
| 166 | 14.75 | Si 82% | 0.35 | 0.12 | 0.23 | 0.23 |
| 167 | 14.79 | Si 82% | 0.29 | 0.19 | 0.17 | 0.22 |
| 168 | 14.86 | Si 85% | 0.25 | 0.12 | 0.21 | 0.20 |

Over the whole mesh, with the branches numbered by frequency at each wave vector:

| Branch | Range (THz) | Mean γ | Its standard deviation | Heat capacity at 300 K (k) | Mostly |
| --- | --- | --- | --- | --- | --- |
| 1 | 0.11 to 0.84 | 1.69 | 0.93 | 0.999 | Se 56% |
| 2 | 0.20 to 0.88 | 2.11 | 0.46 | 0.999 | Se 52% |
| 3 | 0.29 to 0.90 | 2.24 | 0.42 | 0.999 | Se 49% |
| 4 | 0.41 to 0.95 | 2.27 | 0.43 | 0.999 | Se 47% |
| 5 | 0.58 to 1.05 | 1.74 | 0.53 | 0.998 | Pb 49% |
| 6 | 0.64 to 1.06 | 1.70 | 0.59 | 0.998 | Pb 53% |
| 7 | 0.70 to 1.12 | 1.55 | 0.77 | 0.998 | Pb 51% |
| 8 | 0.74 to 1.19 | 1.57 | 0.67 | 0.998 | Pb 49% |
| 9 | 0.81 to 1.25 | 1.60 | 0.51 | 0.997 | Se 48% |
| 10 | 0.89 to 1.31 | 1.69 | 0.39 | 0.997 | Se 51% |
| 11 | 0.97 to 1.35 | 1.45 | 0.38 | 0.997 | Se 49% |
| 12 | 1.01 to 1.40 | 1.27 | 0.26 | 0.997 | Se 49% |
| 13 | 1.07 to 1.44 | 1.35 | 0.37 | 0.997 | Se 51% |
| 14 | 1.11 to 1.49 | 1.40 | 0.34 | 0.996 | Se 49% |
| 15 | 1.18 to 1.53 | 1.41 | 0.38 | 0.996 | Se 52% |
| 16 | 1.22 to 1.56 | 1.53 | 0.46 | 0.996 | Se 58% |
| 17 | 1.25 to 1.60 | 1.36 | 0.35 | 0.995 | Se 64% |
| 18 | 1.31 to 1.62 | 1.31 | 0.29 | 0.995 | Se 68% |
| 19 | 1.41 to 1.64 | 1.46 | 0.30 | 0.995 | Se 73% |
| 20 | 1.50 to 1.69 | 1.35 | 0.26 | 0.994 | Se 73% |
| 21 | 1.59 to 1.72 | 1.28 | 0.17 | 0.994 | Se 73% |
| 22 | 1.66 to 1.79 | 1.25 | 0.22 | 0.994 | Se 73% |
| 23 | 1.69 to 1.81 | 1.27 | 0.21 | 0.993 | Se 73% |
| 24 | 1.73 to 1.87 | 1.30 | 0.23 | 0.993 | Se 77% |
| 25 | 1.76 to 1.92 | 1.28 | 0.24 | 0.993 | Se 78% |
| 26 | 1.78 to 1.98 | 1.27 | 0.25 | 0.993 | Se 80% |
| 27 | 1.81 to 2.00 | 1.23 | 0.22 | 0.992 | Se 80% |
| 28 | 1.84 to 2.04 | 1.26 | 0.30 | 0.992 | Se 82% |
| 29 | 1.88 to 2.08 | 1.30 | 0.21 | 0.992 | Se 84% |
| 30 | 1.90 to 2.10 | 1.23 | 0.22 | 0.992 | Se 84% |
| 31 | 1.93 to 2.12 | 1.24 | 0.20 | 0.991 | Se 84% |
| 32 | 1.95 to 2.17 | 1.23 | 0.20 | 0.991 | Se 83% |
| 33 | 1.98 to 2.20 | 1.33 | 0.18 | 0.991 | Se 84% |
| 34 | 2.02 to 2.24 | 1.30 | 0.17 | 0.990 | Se 84% |
| 35 | 2.07 to 2.27 | 1.24 | 0.18 | 0.990 | Se 82% |
| 36 | 2.11 to 2.31 | 1.26 | 0.19 | 0.990 | Se 83% |
| 37 | 2.16 to 2.35 | 1.15 | 0.21 | 0.989 | Se 85% |
| 38 | 2.18 to 2.37 | 1.14 | 0.22 | 0.989 | Se 85% |
| 39 | 2.26 to 2.43 | 0.76 | 0.19 | 0.988 | Se 83% |
| 40 | 2.30 to 2.46 | 0.88 | 0.16 | 0.988 | Se 84% |
| 41 | 2.38 to 2.51 | 0.73 | 0.15 | 0.987 | Se 83% |
| 42 | 2.42 to 2.54 | 0.76 | 0.15 | 0.987 | Se 83% |
| 43 | 2.46 to 2.59 | 0.67 | 0.14 | 0.986 | Se 83% |
| 44 | 2.48 to 2.63 | 0.75 | 0.13 | 0.986 | Se 84% |
| 45 | 2.55 to 2.67 | 0.69 | 0.10 | 0.986 | Se 83% |
| 46 | 2.57 to 2.72 | 0.71 | 0.14 | 0.985 | Se 83% |
| 47 | 2.62 to 2.82 | 0.69 | 0.13 | 0.984 | Se 84% |
| 48 | 2.66 to 2.86 | 0.73 | 0.12 | 0.984 | Se 84% |
| 49 | 2.74 to 2.94 | 0.69 | 0.12 | 0.983 | Se 85% |
| 50 | 2.77 to 2.97 | 0.66 | 0.09 | 0.983 | Se 85% |
| 51 | 2.87 to 3.00 | 0.68 | 0.10 | 0.982 | Se 86% |
| 52 | 2.91 to 3.03 | 0.70 | 0.11 | 0.982 | Se 87% |
| 53 | 2.94 to 3.07 | 0.65 | 0.10 | 0.981 | Se 86% |
| 54 | 2.97 to 3.11 | 0.64 | 0.09 | 0.981 | Se 87% |
| 55 | 3.01 to 3.16 | 0.66 | 0.08 | 0.980 | Se 87% |
| 56 | 3.06 to 3.18 | 0.67 | 0.07 | 0.980 | Se 87% |
| 57 | 3.11 to 3.22 | 0.59 | 0.10 | 0.979 | Se 85% |
| 58 | 3.13 to 3.26 | 0.62 | 0.10 | 0.978 | Se 85% |
| 59 | 3.19 to 3.31 | 0.47 | 0.07 | 0.978 | Se 82% |
| 60 | 3.22 to 3.33 | 0.47 | 0.06 | 0.977 | Se 82% |
| 61 | 3.27 to 3.36 | 0.50 | 0.08 | 0.977 | Se 84% |
| 62 | 3.29 to 3.39 | 0.53 | 0.09 | 0.977 | Se 84% |
| 63 | 3.33 to 3.44 | 0.49 | 0.08 | 0.976 | Se 84% |
| 64 | 3.34 to 3.48 | 0.50 | 0.07 | 0.975 | Se 85% |
| 65 | 3.42 to 3.52 | 0.51 | 0.07 | 0.975 | Se 85% |
| 66 | 3.45 to 3.56 | 0.54 | 0.08 | 0.974 | Se 85% |
| 67 | 3.50 to 3.64 | 0.53 | 0.07 | 0.973 | Se 84% |
| 68 | 3.54 to 3.67 | 0.63 | 0.08 | 0.973 | Se 85% |
| 69 | 3.60 to 3.78 | 0.35 | 0.09 | 0.971 | Se 85% |
| 70 | 3.62 to 3.82 | 0.39 | 0.07 | 0.971 | Se 85% |
| 71 | 3.66 to 3.85 | 0.38 | 0.14 | 0.970 | Se 85% |
| 72 | 3.68 to 3.88 | 0.38 | 0.12 | 0.970 | Se 85% |
| 73 | 3.75 to 3.90 | 0.42 | 0.10 | 0.969 | Se 88% |
| 74 | 3.79 to 3.92 | 0.50 | 0.09 | 0.969 | Se 89% |
| 75 | 3.85 to 3.99 | 0.35 | 0.12 | 0.968 | Se 86% |
| 76 | 3.86 to 4.01 | 0.40 | 0.11 | 0.968 | Se 87% |
| 77 | 3.94 to 4.08 | 0.28 | 0.07 | 0.966 | Se 87% |
| 78 | 3.98 to 4.11 | 0.30 | 0.07 | 0.966 | Se 87% |
| 79 | 4.02 to 4.14 | 0.27 | 0.07 | 0.965 | Se 88% |
| 80 | 4.07 to 4.16 | 0.29 | 0.08 | 0.964 | Se 89% |
| 81 | 4.12 to 4.19 | 0.27 | 0.07 | 0.964 | Se 88% |
| 82 | 4.16 to 4.22 | 0.28 | 0.06 | 0.963 | Se 88% |
| 83 | 4.19 to 4.33 | 0.31 | 0.08 | 0.962 | Se 89% |
| 84 | 4.23 to 4.33 | 0.34 | 0.10 | 0.962 | Se 89% |
| 85 | 4.32 to 4.38 | 0.19 | 0.04 | 0.961 | Se 88% |
| 86 | 4.34 to 4.40 | 0.22 | 0.06 | 0.960 | Se 87% |
| 87 | 4.36 to 4.44 | 0.27 | 0.08 | 0.960 | Se 90% |
| 88 | 4.39 to 4.48 | 0.31 | 0.08 | 0.959 | Se 91% |
| 89 | 4.42 to 4.61 | 0.21 | 0.09 | 0.957 | Se 92% |
| 90 | 4.45 to 4.62 | 0.26 | 0.08 | 0.957 | Se 93% |
| 91 | 4.54 to 4.70 | 0.31 | 0.08 | 0.956 | Se 93% |
| 92 | 4.56 to 4.74 | 0.28 | 0.06 | 0.955 | Se 92% |
| 93 | 4.64 to 4.88 | 0.18 | 0.14 | 0.953 | Se 90% |
| 94 | 4.68 to 4.90 | 0.22 | 0.16 | 0.952 | Se 91% |
| 95 | 4.76 to 4.94 | 0.09 | 0.07 | 0.951 | Se 87% |
| 96 | 4.77 to 4.99 | 0.11 | 0.07 | 0.950 | Se 87% |
| 97 | 4.89 to 5.04 | 0.12 | 0.04 | 0.949 | Se 86% |
| 98 | 4.92 to 5.07 | 0.12 | 0.05 | 0.948 | Se 86% |
| 99 | 5.03 to 5.16 | 0.05 | 0.08 | 0.946 | Se 85% |
| 100 | 5.05 to 5.19 | 0.05 | 0.08 | 0.946 | Se 85% |
| 101 | 5.12 to 5.26 | 0.06 | 0.09 | 0.945 | Se 86% |
| 102 | 5.14 to 5.28 | 0.08 | 0.09 | 0.944 | Se 86% |
| 103 | 5.21 to 5.37 | 0.26 | 0.08 | 0.943 | Se 86% |
| 104 | 5.23 to 5.40 | 0.26 | 0.11 | 0.942 | Se 86% |
| 105 | 5.26 to 5.42 | 0.38 | 0.14 | 0.941 | Se 89% |
| 106 | 5.30 to 5.47 | 0.44 | 0.13 | 0.940 | Se 91% |
| 107 | 5.73 to 5.77 | 0.39 | 0.02 | 0.932 | Se 93% |
| 108 | 5.76 to 5.81 | 0.42 | 0.02 | 0.932 | Se 93% |
| 109 | 5.96 to 6.29 | 0.21 | 0.08 | 0.923 | Se 68% |
| 110 | 5.98 to 6.31 | 0.25 | 0.07 | 0.923 | Se 70% |
| 111 | 6.18 to 6.39 | 0.26 | 0.05 | 0.919 | Se 80% |
| 112 | 6.19 to 6.42 | 0.29 | 0.05 | 0.918 | Se 81% |
| 113 | 6.30 to 6.48 | 0.31 | 0.04 | 0.917 | Se 79% |
| 114 | 6.32 to 6.51 | 0.32 | 0.05 | 0.916 | Se 77% |
| 115 | 6.49 to 6.65 | 0.37 | 0.03 | 0.912 | Se 74% |
| 116 | 6.52 to 6.67 | 0.37 | 0.04 | 0.912 | Se 79% |
| 117 | 6.64 to 6.77 | 0.29 | 0.03 | 0.909 | Se 85% |
| 118 | 6.67 to 6.78 | 0.30 | 0.03 | 0.909 | Se 84% |
| 119 | 6.77 to 6.81 | 0.27 | 0.03 | 0.907 | Se 71% |
| 120 | 6.78 to 6.84 | 0.28 | 0.02 | 0.907 | Se 70% |
| 121 | 6.83 to 6.91 | 0.27 | 0.07 | 0.905 | Se 89% |
| 122 | 6.84 to 6.93 | 0.29 | 0.06 | 0.904 | Se 87% |
| 123 | 6.91 to 7.07 | 0.34 | 0.06 | 0.903 | Se 67% |
| 124 | 6.93 to 7.18 | 0.35 | 0.06 | 0.902 | Se 62% |
| 125 | 7.22 to 7.30 | 0.13 | 0.05 | 0.894 | Se 80% |
| 126 | 7.27 to 7.31 | 0.16 | 0.02 | 0.894 | Se 97% |
| 127 | 7.28 to 7.64 | 0.10 | 0.06 | 0.892 | Se 53% |
| 128 | 7.32 to 7.86 | 0.05 | 0.03 | 0.889 | Ti 65% |
| 129 | 9.41 to 9.50 | 0.24 | 0.02 | 0.829 | Ti 75% |
| 130 | 9.44 to 9.55 | 0.26 | 0.03 | 0.828 | Ti 75% |
| 131 | 9.60 to 9.68 | 0.27 | 0.03 | 0.823 | Ti 76% |
| 132 | 9.69 to 9.80 | 0.28 | 0.06 | 0.820 | Ti 76% |
| 133 | 10.84 to 11.09 | 0.16 | 0.00 | 0.779 | Si 77% |
| 134 | 10.85 to 11.10 | 0.17 | 0.00 | 0.778 | Si 78% |
| 135 | 11.02 to 11.26 | 0.16 | 0.02 | 0.771 | Si 77% |
| 136 | 11.04 to 11.28 | 0.16 | 0.01 | 0.770 | Si 78% |
| 137 | 11.31 to 11.56 | 0.22 | 0.01 | 0.764 | Si 79% |
| 138 | 11.33 to 11.59 | 0.23 | 0.01 | 0.762 | Si 78% |
| 139 | 11.59 to 11.82 | 0.24 | 0.01 | 0.754 | Si 78% |
| 140 | 11.59 to 11.89 | 0.23 | 0.01 | 0.753 | Si 78% |
| 141 | 11.65 to 12.04 | 0.23 | 0.03 | 0.747 | Si 79% |
| 142 | 11.71 to 12.13 | 0.21 | 0.04 | 0.745 | Si 79% |
| 143 | 12.16 to 12.20 | 0.31 | 0.01 | 0.736 | Si 80% |
| 144 | 12.17 to 12.23 | 0.30 | 0.01 | 0.735 | Si 79% |
| 145 | 12.21 to 12.30 | 0.29 | 0.02 | 0.732 | Si 79% |
| 146 | 12.28 to 12.39 | 0.27 | 0.02 | 0.730 | Si 79% |
| 147 | 12.38 to 12.49 | 0.21 | 0.02 | 0.727 | Si 81% |
| 148 | 12.41 to 12.55 | 0.20 | 0.02 | 0.725 | Si 82% |
| 149 | 12.47 to 12.57 | 0.20 | 0.02 | 0.724 | Si 81% |
| 150 | 12.51 to 12.60 | 0.21 | 0.03 | 0.722 | Si 82% |
| 151 | 12.60 to 12.92 | 0.20 | 0.01 | 0.714 | Si 83% |
| 152 | 12.63 to 12.93 | 0.23 | 0.02 | 0.712 | Si 83% |
| 153 | 12.83 to 13.12 | 0.19 | 0.02 | 0.707 | Si 82% |
| 154 | 12.86 to 13.16 | 0.19 | 0.03 | 0.704 | Si 82% |
| 155 | 13.16 to 13.23 | 0.18 | 0.02 | 0.699 | Si 83% |
| 156 | 13.17 to 13.33 | 0.18 | 0.02 | 0.696 | Si 83% |
| 157 | 13.29 to 13.40 | 0.19 | 0.02 | 0.693 | Si 84% |
| 158 | 13.35 to 13.49 | 0.19 | 0.01 | 0.691 | Si 84% |
| 159 | 13.38 to 13.59 | 0.18 | 0.01 | 0.687 | Si 85% |
| 160 | 13.42 to 13.63 | 0.18 | 0.02 | 0.686 | Si 86% |
| 161 | 14.31 to 14.54 | 0.19 | 0.02 | 0.655 | Si 84% |
| 162 | 14.37 to 14.58 | 0.20 | 0.02 | 0.653 | Si 84% |
| 163 | 14.52 to 14.67 | 0.17 | 0.01 | 0.648 | Si 82% |
| 164 | 14.59 to 14.74 | 0.19 | 0.02 | 0.645 | Si 83% |
| 165 | 14.71 to 15.05 | 0.25 | 0.01 | 0.636 | Si 85% |
| 166 | 14.74 to 15.06 | 0.24 | 0.01 | 0.635 | Si 85% |
| 167 | 14.78 to 15.26 | 0.24 | 0.01 | 0.630 | Si 86% |
| 168 | 14.85 to 15.30 | 0.23 | 0.02 | 0.628 | Si 87% |

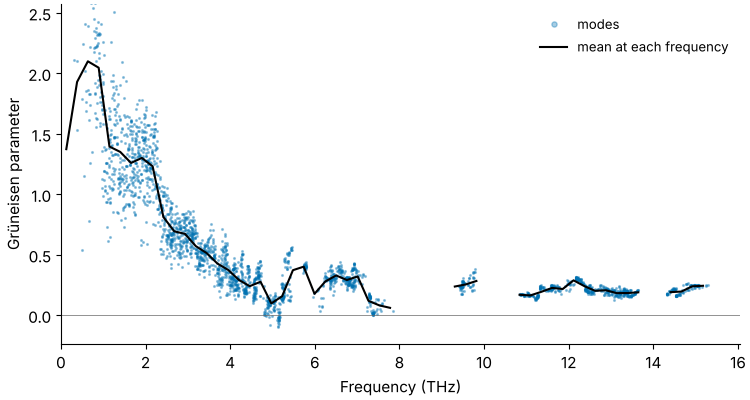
The volume Grüneisen parameters of 2,500 modes of F2 picked at random from the mesh, of which 16 lie outside the plot. A positive one softens as the crystal swells. Modes with a negative one hold 1.1% of the heat capacity at 300 K.

### Expansion to first order

Warming at a fixed cell builds up a thermal pressure, positive in compression, whose slope with temperature is Σ c·γᵢ/V over the modes, where c is a mode's heat capacity. Letting the cell yield turns that into α = S·Σ c·γ/V. At 300 K, Cv = 2.7230 k per atom and V = 25.876 Å³ per atom, so Cv/V = 1.4529 MPa/K.

| Direction | γ, weighted by heat capacity | Thermal pressure's slope (MPa/K) | α (10⁻⁶/K) |
| --- | --- | --- | --- |
| xx | 0.717 | 1.042 | 10.26 |
| yy | 0.502 | 0.730 | 17.43 |
| zz | 0.638 | 0.927 | 15.56 |
| yz | −0.045 | −0.066 | −5.63 |
| xz | −0.048 | −0.070 | 4.75 |
| xy | −0.003 | −0.004 | −5.44 |

The first three add up to a volume coefficient of 43.3×10⁻⁶/K, and the shears are engineering strains. The tensor's principal values are 9.0, 13.6, 20.7×10⁻⁶/K. Zero-point motion alone swells the static cell by 0.32% in volume. The heat capacity at constant pressure adds T·V·α·C·α, which is 0.0213 k per atom at 300 K.

| T (K) | γ = αBV/Cv | α along a (10⁻⁶/K) | along b | along c | α volume | Volume over the static one (%) | Cp (J/(K mol of atoms)) |
| --- | --- | --- | --- | --- | --- | --- | --- |
| 30 | 1.232 | 3.48 | 10.16 | 5.15 | 19.65 | 0.346 | 4.670 |
| 40 | 1.073 | 4.55 | 12.29 | 7.42 | 24.99 | 0.368 | 6.822 |
| 50 | 0.963 | 5.40 | 13.65 | 9.08 | 28.76 | 0.395 | 8.753 |
| 75 | 0.805 | 6.84 | 15.42 | 11.51 | 34.30 | 0.475 | 12.495 |
| 100 | 0.723 | 7.76 | 16.20 | 12.75 | 37.23 | 0.565 | 15.116 |
| 125 | 0.672 | 8.42 | 16.60 | 13.50 | 39.04 | 0.660 | 17.070 |
| 150 | 0.637 | 8.92 | 16.83 | 14.00 | 40.27 | 0.759 | 18.575 |
| 200 | 0.595 | 9.60 | 17.09 | 14.61 | 41.82 | 0.965 | 20.666 |
| 250 | 0.573 | 10.01 | 17.21 | 14.96 | 42.71 | 1.176 | 21.970 |
| 300 | 0.559 | 10.28 | 17.29 | 15.17 | 43.26 | 1.391 | 22.818 |
| 350 | 0.551 | 10.46 | 17.33 | 15.31 | 43.62 | 1.609 | 23.394 |
| 400 | 0.545 | 10.58 | 17.36 | 15.40 | 43.87 | 1.827 | 23.803 |
| 450 | 0.541 | 10.66 | 17.38 | 15.47 | 44.04 | 2.047 | 24.106 |
| 500 | 0.538 | 10.73 | 17.40 | 15.51 | 44.17 | 2.268 | 24.338 |
| 600 | 0.534 | 10.82 | 17.42 | 15.58 | 44.34 | 2.710 | 24.671 |
| 700 | 0.532 | 10.87 | 17.43 | 15.62 | 44.45 | 3.154 | 24.902 |
| 800 | 0.530 | 10.90 | 17.44 | 15.65 | 44.52 | 3.599 | 25.076 |
| 900 | 0.529 | 10.93 | 17.45 | 15.66 | 44.57 | 4.045 | 25.217 |
| 1000 | 0.528 | 10.95 | 17.45 | 15.68 | 44.60 | 4.490 | 25.336 |

Under 30 K the mesh is too coarse for the few modes that count.

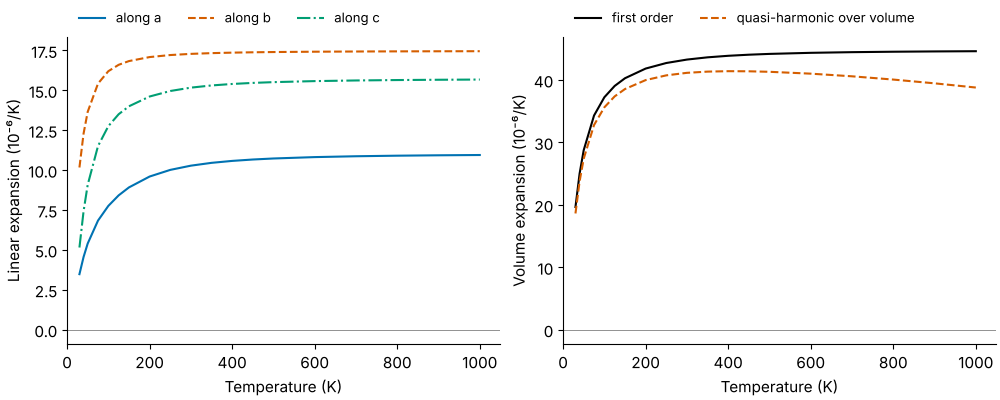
The coefficients of thermal expansion of F2, along the conventional cell's axes to first order (left) and of its volume (right). The quasi-harmonic curve ends where its least free energy leaves the volumes in the fit, or at 1,000 K.

### The quasi-harmonic approximation over volume

At each of these volumes the cell's shape and the atoms were relaxed in the static potential, and the phonons were calculated again. Energies are in meV per atom, the static one being measured from the static minimum.

| Change (%) | Volume (Å³/atom) | Static energy | Static pressure (GPa) | Lowest mode (THz) | Mean (THz) | Phonons' free energy at 0 K | 300 K | 600 K | 900 K | In the fit |
| --- | --- | --- | --- | --- | --- | --- | --- | --- | --- | --- |
| −3.5 | 24.971 | 2.08 | 0.779 | 0.13 | 5.820 | 36.11 | −23.06 | −159.81 | −335.81 | yes |
| −2.0 | 25.359 | 0.65 | 0.414 | 0.13 | 5.792 | 35.93 | −23.76 | −161.16 | −337.82 | yes |
| −1.0 | 25.617 | 0.16 | 0.197 | 0.12 | 5.774 | 35.82 | −24.22 | −162.07 | −339.18 | yes |
| 0.0 | 25.876 | 0.00 | 0.000 | 0.11 | 5.758 | 35.72 | −24.65 | −162.89 | −340.41 | yes |
| 1.0 | 26.135 | 0.15 | −0.179 | 0.11 | 5.742 | 35.62 | −25.07 | −163.72 | −341.63 | yes |
| 2.0 | 26.394 | 0.57 | −0.341 | 0.10 | 5.729 | 35.54 | −25.42 | −164.40 | −342.66 | yes |
| 3.5 | 26.782 | 1.66 | −0.557 | 0.10 | 5.712 | 35.43 | −25.89 | −165.31 | −344.01 | yes |
| 5.0 | 27.170 | 3.24 | −0.740 | 0.09 | 5.695 | 35.33 | −26.42 | −166.35 | −345.56 | yes |
| 7.0 | 27.688 | 5.95 | −0.930 | 0.09 | 5.677 | 35.22 | −27.04 | −167.56 | −347.38 | yes |
| 9.5 | 28.334 | 10.06 | −1.091 | 0.08 | 5.663 | 35.13 | −27.60 | −168.68 | −349.04 | yes |

The static energy is fitted by a third-order Birch–Murnaghan curve, which gives the calculated pressures within 0.02 GPa, and the phonons' free energy by a parabola, which misses it at 300 K by at most 0.057 meV per atom. Their sum F is least at the equilibrium volume. There B = V·∂²F/∂V², α = (∂s/∂V)/B with s the entropy, and Cp = Cv + T·V·B·α².

| T (K) | Volume (Å³/atom) | B (GPa) | α volume (10⁻⁶/K) | The same to first order | Cp (J/(K mol of atoms)) |
| --- | --- | --- | --- | --- | --- |
| 0 | 25.9544 | 18.8 | 0.0 | 0.0 | 0.000 |
| 50 | 25.9721 | 18.7 | 27.4 | 28.8 | 8.767 |
| 75 | 25.9923 | 18.6 | 32.8 | 34.3 | 12.505 |
| 100 | 26.0142 | 18.6 | 35.6 | 37.2 | 15.123 |
| 125 | 26.0385 | 18.5 | 37.4 | 39.0 | 17.074 |
| 150 | 26.0629 | 18.4 | 38.5 | 40.3 | 18.576 |
| 200 | 26.1142 | 18.3 | 40.0 | 41.8 | 20.659 |
| 250 | 26.1672 | 18.1 | 40.7 | 42.7 | 21.955 |
| 300 | 26.2210 | 18.0 | 41.1 | 43.3 | 22.794 |
| 350 | 26.2749 | 17.8 | 41.3 | 43.6 | 23.360 |
| 400 | 26.3295 | 17.7 | 41.4 | 43.9 | 23.759 |
| 450 | 26.3842 | 17.6 | 41.4 | 44.0 | 24.051 |
| 500 | 26.4389 | 17.5 | 41.3 | 44.2 | 24.272 |
| 600 | 26.5473 | 17.2 | 41.0 | 44.3 | 24.580 |
| 700 | 26.6558 | 17.1 | 40.6 | 44.4 | 24.783 |
| 800 | 26.7635 | 16.9 | 40.1 | 44.5 | 24.926 |
| 900 | 26.8703 | 16.7 | 39.5 | 44.6 | 25.032 |
| 1000 | 26.9754 | 16.6 | 38.8 | 44.6 | 25.113 |

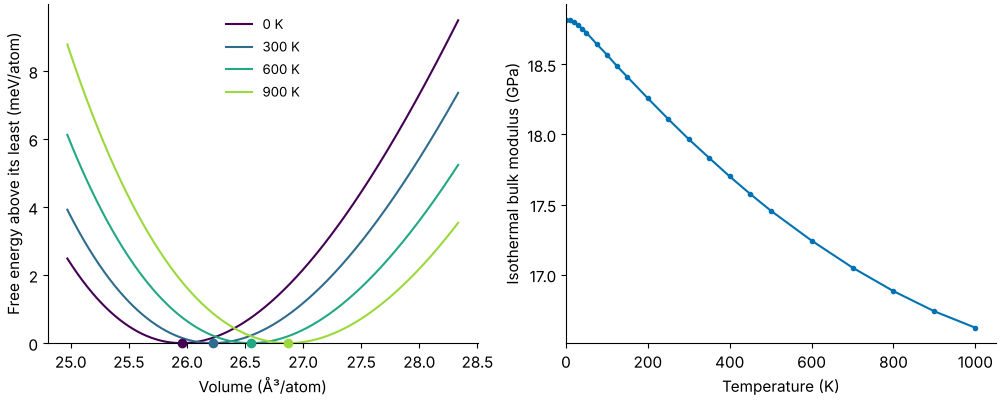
The fitted quasi-harmonic free energy of F2 against volume, each curve measured from its own lowest value, with a dot on each minimum that lies inside the range (left). The bulk modulus is the curvature at the minimum (right).

### Error bars

The first-order calculation was repeated with a supercell of 672 atoms, a mesh of 10×4×4 and strains of ±1.0%. Its lowest mode is 0.14i THz. At 300 K the two runs give the following.

| Run | α along a (10⁻⁶/K) | along b | along c | α volume | γ = αBV/Cv | Static B (GPa) | Cp (J/(K mol of atoms)) | Entropy (J/(K mol of atoms)) |
| --- | --- | --- | --- | --- | --- | --- | --- | --- |
| Main | 10.28 | 17.29 | 15.17 | 43.26 | 0.56 | 18.78 | 22.82 | 35.43 |
| Repeated | 9.70 | 19.68 | 16.20 | 43.18 | 0.56 | 18.82 | 22.82 | 35.42 |

The fit over volume was repeated without an outer volume.

| Fit | B (GPa) | α volume (10⁻⁶/K) |
| --- | --- | --- |
| All volumes | 17.97 | 41.14 |
| Without the smallest | 18.06 | 40.80 |
| Without the largest | 17.94 | 41.19 |

The potential was tested against r²SCAN+rVV10 in a cell of 56 atoms of F2, at rest and with every atom moved at random by about 0.06 Å along each axis, one way and then the opposite way. The part of the forces that changes sign is harmonic, and the part that keeps its sign is anharmonic.

| Part | DFT's rms force (eV/Å) | The potential's over DFT's, by least squares | Rms miss |
| --- | --- | --- | --- |
| Harmonic | 0.7947 | 1.01 | 3% |
| Anharmonic | 0.2179 | 1.01 | 3% |

Scaling each set of constants to match DFT gives a further row. The expansion goes as the cubic constants over the square of the harmonic ones, γ as their plain ratio, B as the harmonic ones, and the entropy as −1.5R times their logarithm.

| Value | Source | Arithmetic | Change |
| --- | --- | --- | --- |
| Volume expansion, first order (10⁻⁶/K) | supercell, mesh and strain | 43.18 − 43.26 | −0.08 |
| Volume expansion, first order (10⁻⁶/K) | the two theories | 41.14 − 43.26 | −2.12 |
| Volume expansion, first order (10⁻⁶/K) | the potential against DFT | 43.26 × (1.01²/1.01 − 1) | 0.43 |
| Volume expansion, quasi-harmonic over volume (10⁻⁶/K) | the two theories | 43.26 − 41.14 | 2.12 |
| Volume expansion, quasi-harmonic over volume (10⁻⁶/K) | the fit's range | 40.80 − 41.14 | −0.34 |
| Volume expansion, quasi-harmonic over volume (10⁻⁶/K) | the potential against DFT | 41.14 × (1.01²/1.01 − 1) | 0.41 |
| Grüneisen parameter, αBV/Cv | supercell, mesh and strain | 0.56 − 0.56 | 0.00 |
| Grüneisen parameter, αBV/Cv | the two theories | −2.12 × 0.0129, which is BV/Cv in 10⁶ K | −0.03 |
| Grüneisen parameter, αBV/Cv | the potential against DFT | 0.56 × (1.01/1.01 − 1) | 0.00 |
| Cp (J/(K mol of atoms)) | supercell, mesh and strain | 22.82 − 22.82 | 0.00 |
| Cp (J/(K mol of atoms)) | the expansion's bar | 2 × 2.16/43.26 × 0.18, which is Cp − Cv | 0.02 |
| Vibrational entropy (J/(K mol of atoms)) | supercell, mesh and strain | 35.42 − 35.43 | −0.01 |
| Vibrational entropy (J/(K mol of atoms)) | the potential against DFT | 1.5R × ln 1.01 | 0.12 |
| Static bulk modulus (GPa) | supercell, mesh and strain | 18.82 − 18.78 | 0.04 |
| Static bulk modulus (GPa) | the potential against DFT | 18.78 × (1/1.01 − 1) | −0.19 |
| Bulk modulus, quasi-harmonic over volume (GPa) | the fit's range | 18.06 − 17.97 | 0.09 |
| Bulk modulus, quasi-harmonic over volume (GPa) | the potential against DFT | 17.97 × (1/1.01 − 1) | −0.18 |

A value's bar is the root of the sum of the squares of its changes, and at least one in the last place that is printed.

## The polymorph's values

| At 300 K | Value | Error bar | The bar covers |
| --- | --- | --- | --- |
| Volume expansion, first order (10⁻⁶/K) | 43.3 | ±2.2 | supercell, mesh and strain; the two theories; the potential against DFT |
| Volume expansion, quasi-harmonic over volume (10⁻⁶/K) | 41.1 | ±2.2 | the two theories; the fit's range; the potential against DFT |
| Grüneisen parameter, αBV/Cv | 0.56 | ±0.03 | supercell, mesh and strain; the two theories; the potential against DFT |
| Cp (J/(K mol of atoms)) | 22.82 | ±0.02 | supercell, mesh and strain; the expansion's bar |
| Vibrational entropy (J/(K mol of atoms)) | 35.43 | ±0.12 | supercell, mesh and strain; the potential against DFT |
| Static bulk modulus (GPa) | 18.8 | ±0.2 | supercell, mesh and strain; the potential against DFT |
| Bulk modulus, quasi-harmonic over volume (GPa) | 18.0 | ±0.2 | the fit's range; the potential against DFT |
| Cp (J/(g K)) | 0.304 | ±0.001 | supercell, mesh and strain; the expansion's bar |
| Debye temperature of the hot limit, from the mean square frequency (K) | 441 | not calculated | nothing |

The linear expansion of F2 at 300 K, to first order and in 10⁻⁶/K, is:

| Run | Along a | Along b | Along c | Least principal value | Middle | Greatest |
| --- | --- | --- | --- | --- | --- | --- |
| Main | 10.3 | 17.3 | 15.2 | 9.0 | 13.6 | 20.7 |
| Repeated with other settings | 9.7 | 19.7 | 16.2 | −12.2 | 14.2 | 41.2 |

As a test, six supercells were drawn from the harmonic phonons' own distribution of displacements, with zero-point motion. This is the rms force that the harmonic constants miss in them, as a share of the whole, at the first of 100, 300 and 600 K where it passes 40%. The test's supercell is smaller than the phonons', and has harmonic constants of its own. A large share need not shift an element's mean frequency much.

| T (K) | All atoms of F2 | Si | Ti | Se | Pb |
| --- | --- | --- | --- | --- | --- |
| 600 | 32% | 27% | 36% | 31% | 55% |

No bar covers anharmonicity beyond the quasi-harmonic level or the functional's error. The test against DFT enters only as overall ratios of the forces in a fixed cell, and strains nothing, so the potential's error can be far over these bars, most of all in the bulk modulus. The two runs' linear values differ by over half of their range, so the anisotropy isn't resolved. For Pb in F2 55% of the rms force isn't harmonic at 600 K, so that element's motion is rough from there. No separate long-range electric term is added to the phonons, so the splitting of longitudinal from transverse optical modes is missing at Γ and rough near it. Values above room temperature assume that the phase survives.




Further known sources of error: the size of the finite steps or strains.